# Permittivity and Born charges: ErAs3O9, polymorph S2

The nominal charges in ErAs3O9 are Er +3, As +5 and O -2.

## The electrons' response

A steady field polarises the electrons while the nuclei stay where they are. Density-functional perturbation theory gives that response, local fields included, here in r²SCAN in our DFT code, starting from a mesh of 4×3×3 k-points. The cell is the one that was relaxed for the vibrations, in r²SCAN+rVV10, and the axes are its Cartesian ones. The gap in this run is 4.18 eV.

It printed the following, with the sites numbered from 0 in the order O1, O2, O3, O4, O5, O6, O7, O8, O9, O10, O11, O12, O13, O14, O15, O16, O17, O18, As1, As2, As3, As4, As5, As6, Er1, Er2.

```
  ε∞ (high-frequency dielectric tensor):
        3.743021    -0.000000     0.000000
       -0.000000     3.743021    -0.000000
        0.000000    -0.000000     3.178412
  Born effective charges Z* (e; rows j = field, columns β = displacement):
    site 0:
        -2.11582   -0.07476    0.51860
        -0.07476   -2.20214   -0.29941
         0.57552   -0.33228   -1.81205
    site 1:
        -2.11582    0.07476   -0.51860
         0.07476   -2.20214   -0.29941
        -0.57552   -0.33228   -1.81205
    site 2:
        -2.24530   -0.00000   -0.00000
        -0.00000   -2.07266    0.59883
        -0.00000    0.66455   -1.81205
    site 3:
        -1.58797   -0.53800   -0.02261
        -0.53800   -2.20921    0.01306
         0.03859   -0.02228   -1.11219
    site 4:
        -1.58797    0.53800    0.02261
         0.53800   -2.20921    0.01306
        -0.03859   -0.02228   -1.11219
    site 5:
        -2.51982   -0.00000    0.00000
        -0.00000   -1.27736   -0.02611
        -0.00000    0.04456   -1.11219
    site 6:
        -1.98987   -0.25211    0.57761
        -0.25211   -2.28099   -0.33348
         0.72094   -0.41623   -1.82310
    site 7:
        -1.98987    0.25211   -0.57761
         0.25211   -2.28099   -0.33348
        -0.72094   -0.41623   -1.82310
    site 8:
        -2.42654   -0.00000   -0.00000
        -0.00000   -1.84432    0.66696
        -0.00000    0.83247   -1.82310
    site 9:
        -1.58797   -0.53800   -0.02261
        -0.53800   -2.20921    0.01306
         0.03859   -0.02228   -1.11219
    site 10:
        -1.58797    0.53800    0.02261
         0.53800   -2.20921    0.01306
        -0.03859   -0.02228   -1.11219
    site 11:
        -2.51982   -0.00000    0.00000
        -0.00000   -1.27736   -0.02611
        -0.00000    0.04456   -1.11219
    site 12:
        -1.98987    0.25211   -0.57761
         0.25211   -2.28099   -0.33348
        -0.72094   -0.41623   -1.82310
    site 13:
        -2.42654   -0.00000   -0.00000
        -0.00000   -1.84432    0.66696
        -0.00000    0.83247   -1.82310
    site 14:
        -1.98987   -0.25211    0.57761
        -0.25211   -2.28099   -0.33348
         0.72094   -0.41623   -1.82310
    site 15:
        -2.11582   -0.07476    0.51860
        -0.07476   -2.20214   -0.29941
         0.57552   -0.33228   -1.81205
    site 16:
        -2.11582    0.07476   -0.51860
         0.07476   -2.20214   -0.29941
        -0.57552   -0.33228   -1.81205
    site 17:
        -2.24530   -0.00000   -0.00000
        -0.00000   -2.07266    0.59883
        -0.00000    0.66455   -1.81205
    site 18:
         5.21501   -0.48253   -0.13310
        -0.48253    4.65783    0.07685
         0.35037   -0.20229    3.06105
    site 19:
         5.21501    0.48253    0.13310
         0.48253    4.65783    0.07685
        -0.35037   -0.20229    3.06105
    site 20:
         4.37924   -0.00000    0.00000
        -0.00000    5.49361   -0.15369
        -0.00000    0.40457    3.06105
    site 21:
         4.37924   -0.00000    0.00000
        -0.00000    5.49361   -0.15369
        -0.00000    0.40457    3.06105
    site 22:
         5.21501   -0.48253   -0.13310
        -0.48253    4.65783    0.07685
         0.35037   -0.20229    3.06105
    site 23:
         5.21501    0.48253    0.13310
         0.48253    4.65783    0.07685
        -0.35037   -0.20229    3.06105
    site 24:
         3.76973    0.00000   -0.00000
         0.00000    3.76973    0.00000
        -0.00000    0.00000    5.05889
    site 25:
         3.76973   -0.00000   -0.00000
        -0.00000    3.76973   -0.00000
        -0.00000   -0.00000    5.05889
  Z* charge neutrality: 1.146e-2 e pre-enforcement
  solved inside a basis spanned on kpoints, on 6×4×4 k-points, taken by the longest dipole's decay: ε∞ is read to err by 2.2e-2, Z* by 8.9e-2 e
```

From the change between its meshes, our DFT code puts the error of ε∞ at 0.022 and that of the charges at 0.089 e.

The principal values of the electronic permittivity ε∞ are 3.178, 3.743 and 3.743, with a mean of 3.555. Their square roots, 1.783, 1.935 and 1.935, are the refractive indices well below the gap and above the vibrations.

The log of the vibrations tells of the 4f electrons.

## Born charges

A Born charge Z*(αβ) is the dipole along α that appears for each Å that the atom moves along β, which is also the force along β in a field along α. The charges have to sum to zero over the cell. Our DFT code's raw ones missed that by 0.011 e, which it took off itself. The printed tensors come to the following in e, for one atom of each site:

| Site | Atoms | Mean | Principal values of the symmetric part |
| --- | --- | --- | --- |
| O1 | 6 | -2.043 | -2.59 -2.25 -1.30 |
| O4 | 6 | -1.636 | -2.52 -1.28 -1.11 |
| O7 | 6 | -2.031 | -2.58 -2.43 -1.08 |
| As1 | 6 | 4.311 | 3.05 4.38 5.50 |
| Er1 | 2 | 4.199 | 3.77 3.77 5.06 |

The mean Born charges are -1.90 on O (nominally -2), +4.31 on As (nominally +5) and +4.20 on Er (nominally +3). A Born charge differs from the ion's own charge because electrons shift along the bonds as their lengths change. The nominal charges are only those assumed for the formula, and needn't be the ions' own.

## The lattice's part

In a slow field the ions move too, along the modes that were calculated for the vibrations at Γ. A mode with the mass-weighted eigenvector e has the dipole p(α) = Σ Z*(αβ) e(β)/√m, summed over the atoms, and adds 4π(e²/4πε₀) p(α) p(β)/(V ω²) to the permittivity, where e²/4πε₀ = 14.400 eV Å.

For the mode that adds most, at 116 cm⁻¹ (Eu), |p|² is 0.38070 e²/amu, summed over its partners, ω² is 0.04969 eV/Å²/amu and V is 293.62 Å³. So it adds 4π × 14.400 × 0.38070/(293.62 × 0.04969) = 4.722 to the trace, or 1.574 to the mean. All the real modes that carry a dipole follow.

| cm⁻¹ | Symmetry | Dipole p (e/√amu) | Δε xx | yy | zz | yz | xz | xy | Mean |
| --- | --- | --- | --- | --- | --- | --- | --- | --- | --- |
| 116.2 | Eu | 0.0284 -0.4354 0.0000; 0.4354 0.0284 0.0000 | 2.361 | 2.361 | 0.000 | 0.000 | 0.000 | 0.000 | 1.574 |
| 153.2 | Eu | -0.2136 0.1686 0.0000; 0.1686 0.2136 0.0000 | 0.529 | 0.529 | 0.000 | 0.000 | 0.000 | 0.000 | 0.353 |
| 154.6 | A2u | 0.0000 0.0000 0.7090 | 0.000 | 0.000 | 3.526 | 0.000 | 0.000 | 0.000 | 1.175 |
| 250.1 | A2u | 0.0000 0.0000 -0.1371 | 0.000 | 0.000 | 0.050 | 0.000 | 0.000 | 0.000 | 0.017 |
| 265.3 | Eu | 0.1515 -0.2687 0.0000; 0.2687 0.1515 0.0000 | 0.227 | 0.227 | 0.000 | 0.000 | 0.000 | 0.000 | 0.151 |
| 320.4 | Eu | -0.2292 0.8816 0.0000; 0.8816 0.2292 0.0000 | 1.355 | 1.355 | 0.000 | 0.000 | 0.000 | 0.000 | 0.903 |
| 334.8 | A2u | 0.0000 0.0000 0.2891 | 0.000 | 0.000 | 0.125 | 0.000 | 0.000 | 0.000 | 0.042 |
| 356.1 | Eu | -0.1246 1.2429 0.0000; -1.2429 -0.1246 0.0000 | 2.062 | 2.062 | 0.000 | 0.000 | 0.000 | 0.000 | 1.375 |
| 380.8 | Eu | 0.2752 0.0808 0.0000; 0.0808 -0.2752 0.0000 | 0.095 | 0.095 | 0.000 | 0.000 | 0.000 | 0.000 | 0.063 |
| 405.3 | A2u | 0.0000 0.0000 0.1434 | 0.000 | 0.000 | 0.021 | 0.000 | 0.000 | 0.000 | 0.007 |
| 462.4 | A2u | 0.0000 0.0000 -0.4685 | 0.000 | 0.000 | 0.172 | 0.000 | 0.000 | 0.000 | 0.057 |
| 513.1 | Eu | 0.6301 -1.7467 0.0000; 1.7467 0.6301 0.0000 | 2.195 | 2.195 | 0.000 | 0.000 | 0.000 | 0.000 | 1.463 |
| 569.7 | Eu | -0.0495 0.0255 0.0000; 0.0255 0.0495 0.0000 | 0.002 | 0.002 | 0.000 | 0.000 | 0.000 | 0.000 | 0.001 |
| 607.5 | Eu | 0.0085 -0.0425 0.0000; -0.0425 -0.0085 0.0000 | 0.001 | 0.001 | 0.000 | 0.000 | 0.000 | 0.000 | 0.001 |
| 628.5 | A2u | 0.0000 0.0000 -1.7272 | 0.000 | 0.000 | 1.266 | 0.000 | 0.000 | 0.000 | 0.422 |
| 630.0 | Eu | 0.4233 -0.8520 0.0000; -0.8520 -0.4233 0.0000 | 0.382 | 0.382 | 0.000 | 0.000 | 0.000 | 0.000 | 0.255 |
| 682.1 | A2u | 0.0000 0.0000 0.7791 | 0.000 | 0.000 | 0.219 | 0.000 | 0.000 | 0.000 | 0.073 |
| 720.4 | Eu | 0.1440 0.2767 0.0000; 0.2767 -0.1440 0.0000 | 0.031 | 0.031 | 0.000 | 0.000 | 0.000 | 0.000 | 0.021 |
| 744.7 | Eu | -0.0003 0.0012 0.0000; 0.0012 0.0003 0.0000 | 0.000 | 0.000 | 0.000 | 0.000 | 0.000 | 0.000 | 0.000 |
| 781.3 | A2u | 0.0000 0.0000 0.0469 | 0.000 | 0.000 | 0.001 | 0.000 | 0.000 | 0.000 | 0.000 |

With ε∞, the static permittivity is:

```
12.982   0.000   0.000
 0.000  12.982   0.000
 0.000   0.000   8.557
```

Its principal values are 8.56, 12.98 and 12.98, with a mean of 11.51, of which the lattice gives 69%. It is the value at fixed cell shape, harmonic and at 0 K.

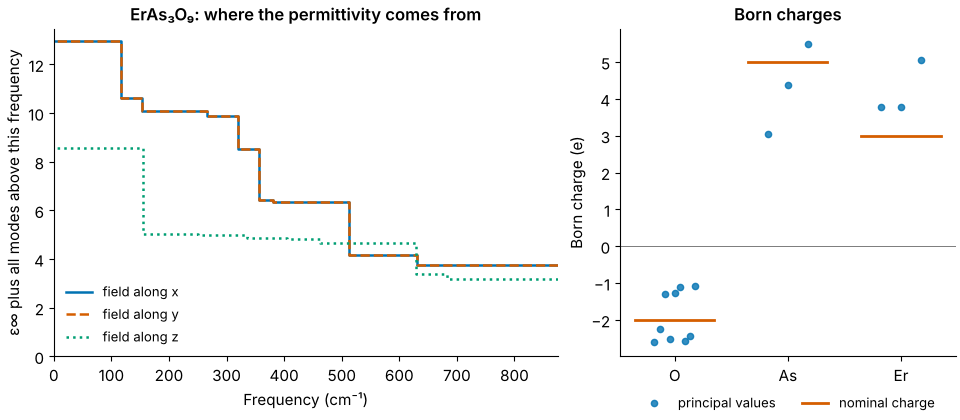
Left: the diagonal entries of the permittivity of polymorph S2 of ErAs3O9, as ε∞ plus what each real polar mode adds, summed from the highest mode down, so that they reach the static values at zero frequency. Right: the three principal values of the Born charge of each site, by element.

## Longitudinal modes

A long longitudinal wave of polarisation carries its own field, which stiffens it. For a wave along the unit vector q, the dynamical matrix gains 4π(e²/4πε₀) (q·p)(q·p)′/(V q·ε∞·q) between any two polar modes. The table has the polar modes' frequencies in cm⁻¹, in order, without that field and for waves along each axis. A row needn't be one mode throughout, since the field mixes them.

| No field | q along x | q along y | q along z |
| --- | --- | --- | --- |
| 116.2 | 116.2 | 116.2 | 116.2 |
| 116.2 | 126.7 | 126.7 | 116.2 |
| 153.2 | 153.2 | 153.2 | 153.2 |
| 153.2 | 154.6 | 154.6 | 153.2 |
| 154.6 | 157.8 | 157.8 | 198.8 |
| 250.1 | 250.1 | 250.1 | 252.0 |
| 265.3 | 265.3 | 265.3 | 265.3 |
| 265.3 | 267.2 | 267.2 | 265.3 |
| 320.4 | 320.4 | 320.4 | 320.4 |
| 320.4 | 330.0 | 330.0 | 320.4 |
| 334.8 | 334.8 | 334.8 | 339.2 |
| 356.1 | 356.1 | 356.1 | 356.1 |
| 356.1 | 379.0 | 379.0 | 356.1 |
| 380.8 | 380.8 | 380.8 | 380.8 |
| 380.8 | 405.3 | 405.3 | 380.8 |
| 405.3 | 405.8 | 405.8 | 406.0 |
| 462.4 | 462.4 | 462.4 | 469.2 |
| 513.1 | 513.1 | 513.1 | 513.1 |
| 513.1 | 569.6 | 569.6 | 513.1 |
| 569.7 | 569.7 | 569.7 | 569.7 |
| 569.7 | 599.6 | 599.6 | 569.7 |
| 607.5 | 607.5 | 607.5 | 607.5 |
| 607.5 | 607.6 | 607.6 | 607.5 |
| 628.5 | 628.5 | 628.5 | 630.0 |
| 630.0 | 630.0 | 630.0 | 630.0 |
| 630.0 | 682.1 | 682.1 | 670.4 |
| 682.1 | 711.2 | 711.2 | 720.4 |
| 720.4 | 720.4 | 720.4 | 720.4 |
| 720.4 | 744.7 | 744.7 | 744.7 |
| 744.7 | 744.7 | 744.7 | 744.7 |
| 744.7 | 769.6 | 769.6 | 779.8 |
| 781.3 | 781.3 | 781.3 | 787.8 |

The Lyddane–Sachs–Teller relation checks the bookkeeping: the product of the squared frequencies with the field, over that without it, has to equal ε(0)/ε∞ along q. Along x the product is 3.468, and 12.982/3.743 = 3.468. Along y the product is 3.468, and 12.982/3.743 = 3.468. Along z the product is 2.692, and 8.557/3.178 = 2.692.

Over all directions the highest polar vibration reaches 788 cm⁻¹, against 781 without the field.

## Error bars

The response was calculated again on the same structure in HSE06, from a mesh of 3×2×2, to see how much rests on the functional. That run printed:

```
  ε∞ (high-frequency dielectric tensor):
        3.598944    -0.000000     0.000000
       -0.000000     3.598944    -0.000000
        0.000000    -0.000000     3.063065
  Born effective charges Z* (e; rows j = field, columns β = displacement):
    site 0:
        -2.12404   -0.09613    0.52221
        -0.09613   -2.23504   -0.30150
         0.56868   -0.32833   -1.81400
    site 1:
        -2.12404    0.09613   -0.52221
         0.09613   -2.23504   -0.30150
        -0.56868   -0.32833   -1.81400
    site 2:
        -2.29054   -0.00000   -0.00000
        -0.00000   -2.06854    0.60300
        -0.00000    0.65665   -1.81400
    site 3:
        -1.59574   -0.53016   -0.01706
        -0.53016   -2.20791    0.00985
         0.03356   -0.01937   -1.11523
    site 4:
        -1.59574    0.53016    0.01706
         0.53016   -2.20791    0.00985
        -0.03356   -0.01937   -1.11523
    site 5:
        -2.51400   -0.00000    0.00000
        -0.00000   -1.28966   -0.01970
        -0.00000    0.03875   -1.11523
    site 6:
        -2.00471   -0.25281    0.58437
        -0.25281   -2.29662   -0.33739
         0.70918   -0.40945   -1.82610
    site 7:
        -2.00471    0.25281   -0.58437
         0.25281   -2.29662   -0.33739
        -0.70918   -0.40945   -1.82610
    site 8:
        -2.44258   -0.00000   -0.00000
        -0.00000   -1.85875    0.67477
        -0.00000    0.81889   -1.82610
    site 9:
        -1.59574   -0.53016   -0.01706
        -0.53016   -2.20791    0.00985
         0.03356   -0.01937   -1.11523
    site 10:
        -1.59574    0.53016    0.01706
         0.53016   -2.20791    0.00985
        -0.03356   -0.01937   -1.11523
    site 11:
        -2.51400   -0.00000    0.00000
        -0.00000   -1.28966   -0.01970
        -0.00000    0.03875   -1.11523
    site 12:
        -2.00471    0.25281   -0.58437
         0.25281   -2.29662   -0.33739
        -0.70918   -0.40945   -1.82610
    site 13:
        -2.44258   -0.00000   -0.00000
        -0.00000   -1.85875    0.67477
        -0.00000    0.81889   -1.82610
    site 14:
        -2.00471   -0.25281    0.58437
        -0.25281   -2.29662   -0.33739
         0.70918   -0.40945   -1.82610
    site 15:
        -2.12404   -0.09613    0.52221
        -0.09613   -2.23504   -0.30150
         0.56868   -0.32833   -1.81400
    site 16:
        -2.12404    0.09613   -0.52221
         0.09613   -2.23504   -0.30150
        -0.56868   -0.32833   -1.81400
    site 17:
        -2.29054   -0.00000   -0.00000
        -0.00000   -2.06854    0.60300
        -0.00000    0.65665   -1.81400
    site 18:
         5.24970   -0.45610   -0.11876
        -0.45610    4.72304    0.06856
         0.33573   -0.19383    3.08789
    site 19:
         5.24970    0.45610    0.11876
         0.45610    4.72304    0.06856
        -0.33573   -0.19383    3.08789
    site 20:
         4.45972   -0.00000    0.00000
        -0.00000    5.51303   -0.13713
        -0.00000    0.38766    3.08789
    site 21:
         4.45972   -0.00000    0.00000
        -0.00000    5.51303   -0.13713
        -0.00000    0.38766    3.08789
    site 22:
         5.24970   -0.45610   -0.11876
        -0.45610    4.72304    0.06856
         0.33573   -0.19383    3.08789
    site 23:
         5.24970    0.45610    0.11876
         0.45610    4.72304    0.06856
        -0.33573   -0.19383    3.08789
    site 24:
         3.73698    0.00000   -0.00000
         0.00000    3.73698    0.00000
        -0.00000    0.00000    5.00232
    site 25:
         3.73698   -0.00000   -0.00000
        -0.00000    3.73698   -0.00000
        -0.00000   -0.00000    5.00232
  Z* charge neutrality: 3.237e-1 e pre-enforcement
  solved inside a basis spanned on kpoints, on 6×4×4 k-points, taken by the longest dipole's decay: ε∞ is read to err by 3.4e-2, Z* by 1.8e-1 e
```

Its mean ε∞ is 3.4203, and its Born charges differ from the first run's by at most 0.081 e. Our DFT code puts this run's own error in ε∞ at 0.034.

The mean of ε∞ is 3.55 ± 0.03. Worked out again, it changes by 0.022 with ε∞ raised by the program's estimate of its error. With the field's response in HSE06 instead it is 3.42, which the error bar leaves out.

The mean static permittivity is 11.51 ± 0.27. Worked out again, it changes by 0.020 with every frequency raised by 0.09%, as the tests moved the first frozen mode, with its noise added in quadrature; by 0.260 with the Born charges raised by the program's estimate of their error; by 0.022 with ε∞ raised by the program's estimate of its error. In quadrature those give 0.261. With the field's response in HSE06 instead it is 11.38, which the error bar leaves out.

The error bars are numerical, and rounded up. They leave out the functional's own error, which is usually the larger, and all effects of temperature.

```
Our DFT code, r²SCAN, ε∞ and the Born charges: 26 atoms (P-3m1 at rest), 4×3×3 k-points, 500 eV, 50 s on one NVIDIA H100 GPU
Our DFT code, HSE06, ε∞ and the Born charges: 26 atoms (P-3m1 at rest), 3×2×2 k-points, 500 eV, 6.1 min on one NVIDIA H100 GPU
```

## Limits

The static value is harmonic, at 0 K and fixed cell shape, and leaves out any conduction by ions or electrons.

Further known sources of error: the mesh of k-points or wave vectors.
